# The electronic properties of each polymorph of Na2Cu4TeCl8

The nominal charges in Na2Cu4TeCl8 are Na +1, Cu +2, Te -2 and Cl -1. A search with a learned interatomic potential found its low states, of which a few were chosen to stand for the rest. The states were relaxed in DFT (VASP 6.6.1, r²SCAN+rVV10, PAW, a cutoff of 600 eV, no spin-orbit coupling and no U), keeping their symmetry. They were picked by the potential's energies, as the lowest states of the close polymorphs and of some unlike ones, with samples of the orderings, so some low states are left out. The relaxations used a coarser k-mesh than the final energies and bands. Spins started parallel, so other magnetic orders weren't tried here. A structure is given by its space group, its conventional cell in Å and degrees, and one atom of each site, with its Wyckoff position and fractional coordinates. Wave vectors and meshes refer to the primitive cell that was calculated, which isn't always the one printed. An atom's neighbours are those within 1.2 times the distance of its nearest, with each distance scaled by the two atoms' covalent radii, and any within the sum of those radii.

The states, with their space group (at a looser tolerance than in the listed structures), their energy in meV per atom above the lowest in DFT and in the learned potential, their volume in Å³/atom, and their r²SCAN+rVV10 gap in eV:
S777 (an ordered state), P1: 0.0, +13.3, 21.67, metal, spin-polarised
S4 (an ordered state), P1: +31.1, +1.6, 22.05, 0.91 (2.48 in the hybrid)
S1 (an ordered state), P21: +31.9, 0.0, 22.11, 1.65 (3.51 in the hybrid)
S39 (an ordered state), P1: +33.3, +4.1, 22.37, 0.69 (2.38 in the hybrid)
S5 (an ordered state), P1: +33.3, +1.9, 22.05, 1.36 (3.28 in the hybrid)
S6 (an ordered state), Cc: +33.9, +2.4, 22.09, 1.02 (2.59 in the hybrid)
S24 (an ordered state), P1: +34.5, +3.5, 21.91, 1.34 (3.02 in the hybrid)
S533 (an ordered state), P1: +34.7, +11.2, 21.77, 1.12 (2.95 in the hybrid)
S3 (an ordered state), P21: +35.0, +1.5, 22.52, 1.35 (3.03 in the hybrid)
F2-1 (one ordering of polymorph F2), P1: +36.4, +2.7, 22.31, 1.09 (2.92 in the hybrid)
S14 (an ordered state), P1: +38.7, +3.0, 22.28, 0.94 (2.55 in the hybrid)
S75 (an ordered state), P1: +40.7, +5.4, 22.31, 0.81 (2.66 in the hybrid)
F1-1 (one ordering of polymorph F1), P1: +42.0, +1.4, 22.71, 1.22 (2.98 in the hybrid)
S290 (an ordered state), P1: +44.0, +8.9, 22.45, 0.95 (2.80 in the hybrid)
S187 (an ordered state), Pc: +45.2, +7.6, 22.54, 1.28 (3.02 in the hybrid)
S199 (an ordered state), P1: +47.9, +7.8, 21.84, 1.20 (3.15 in the hybrid)
F2-22 (an ordering of polymorph F2), P1: +48.2, +15.1, 22.16, 1.05 (2.82 in the hybrid)
F1-3 (an ordering of polymorph F1), P1: +49.2, +7.6, 22.48, 0.68 (2.23 in the hybrid)
S954 (an ordered state), P1: +50.3, +14.8, 22.09, 1.16 (2.98 in the hybrid)
S165 (an ordered state), P1: +50.5, +7.3, 22.08, 1.03 (3.00 in the hybrid)
F1-5 (an ordering of polymorph F1), P1: +51.2, +12.4, 22.12, 1.04 (2.92 in the hybrid)
F1-SQS (a special quasirandom structure of polymorph F1), P1: +78.7, +38.5, 22.41, 0.54 (2.22 in the hybrid)
The hybrid's share of exact exchange is 1/ε∞. For F1-1, S5, F2-1, S39, S75, S165, S187, S199, S290, S533, F1-5, S954, F2-22, F1-SQS, F1-3, S3, S6, S24 and S14 it was taken from another low structure's ε∞. Any other ordering takes its framework's.

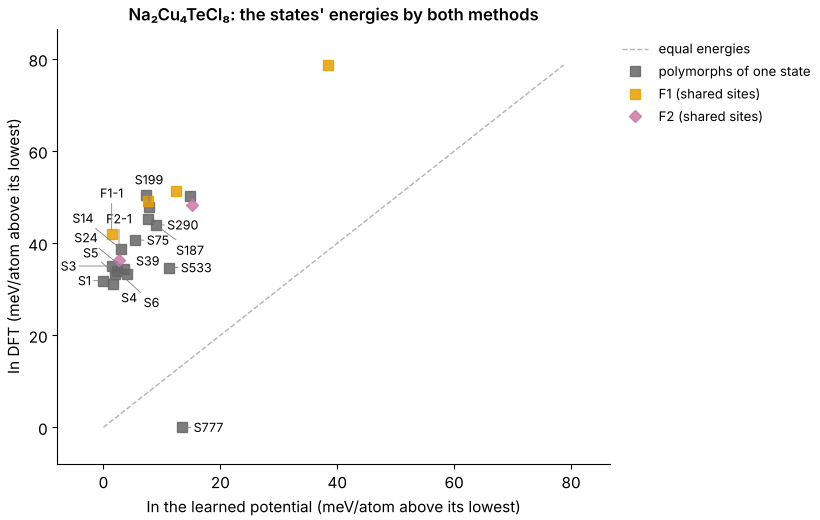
The static energies of the 22 states relaxed in r²SCAN+rVV10 against the learned potential's, by polymorph. DFT puts S777 lowest, and the potential's lowest of these, S1, 31.9 meV/atom above it. After a common shift the two differ by 11.1 meV/atom, as a root mean square.

## Each polymorph's properties

Each polymorph has its own properties, averaged over its own orderings and no others. An ordering's share is the potential's, for all the orderings that it stands for, times the Boltzmann factor of what DFT changes in the energy of its cell. Where one ordering's DFT energy is rough, its polymorph keeps the potential's shares, and DFT moves no weight. An error of 1 meV per atom in a large cell is several kT, so DFT's shares can fall on one ordering by chance, and the average under the potential's own shares follows in brackets. The spread is that over the orderings. The polymorphs' properties are for static structures, with no thermal expansion and no shift of the gap by vibrations.

Polymorph S4, which is taken as one ordered structure:
volume: 22.05 Å³/atom
r²SCAN+rVV10 gap: 0.912 eV
r²SCAN+rVV10 direct gap: 0.981 eV
gap in the hybrid: 2.475 eV
mean inverse hole mass: 0.20 per electron mass
mean inverse electron mass: 0.70 per electron mass
framework's ε∞: 4.66

Polymorph S1, which is taken as one ordered structure:
volume: 22.11 Å³/atom
r²SCAN+rVV10 gap: 1.646 eV
r²SCAN+rVV10 direct gap: 1.658 eV
gap in the hybrid: 3.508 eV
mean inverse hole mass: 0.23 per electron mass
mean inverse electron mass: 0.37 per electron mass
framework's ε∞: 4.15

Polymorph S39, which is taken as one ordered structure:
volume: 22.37 Å³/atom
r²SCAN+rVV10 gap: 0.689 eV
r²SCAN+rVV10 direct gap: 0.766 eV
gap in the hybrid: 2.381 eV
mean inverse hole mass: 0.18 per electron mass
mean inverse electron mass: 0.40 per electron mass

Polymorph S5, which is taken as one ordered structure:
volume: 22.05 Å³/atom
r²SCAN+rVV10 gap: 1.357 eV
r²SCAN+rVV10 direct gap: 1.393 eV
gap in the hybrid: 3.279 eV
mean inverse hole mass: 0.09 per electron mass
mean inverse electron mass: 0.40 per electron mass

Polymorph S6, which is taken as one ordered structure:
volume: 22.09 Å³/atom
r²SCAN+rVV10 gap: 1.018 eV
r²SCAN+rVV10 direct gap: 1.053 eV
gap in the hybrid: 2.594 eV
mean inverse hole mass: 0.13 per electron mass
mean inverse electron mass: 0.52 per electron mass

Polymorph S24, which is taken as one ordered structure:
volume: 21.91 Å³/atom
r²SCAN+rVV10 gap: 1.336 eV
r²SCAN+rVV10 direct gap: 1.370 eV
gap in the hybrid: 3.021 eV
mean inverse hole mass: 0.11 per electron mass
mean inverse electron mass: 0.44 per electron mass

Polymorph S533, which is taken as one ordered structure:
volume: 21.77 Å³/atom
r²SCAN+rVV10 gap: 1.115 eV
r²SCAN+rVV10 direct gap: 1.136 eV
gap in the hybrid: 2.945 eV
mean inverse hole mass: 0.14 per electron mass
mean inverse electron mass: 0.46 per electron mass

Polymorph S3, which is taken as one ordered structure:
volume: 22.52 Å³/atom
r²SCAN+rVV10 gap: 1.348 eV
r²SCAN+rVV10 direct gap: 1.410 eV
gap in the hybrid: 3.032 eV
mean inverse hole mass: 0.28 per electron mass
mean inverse electron mass: 0.77 per electron mass

Polymorph F2 at 100 K: F2-1 100%. That is 1.0 effective orderings, and the weights are the potential's.
volume: 22.31 Å³/atom
r²SCAN+rVV10 gap: 1.091 eV
r²SCAN+rVV10 direct gap: 1.132 eV
gap in the hybrid: 2.922 eV
mean inverse hole mass: 0.22 per electron mass
mean inverse electron mass: 0.69 per electron mass

Polymorph F2 at 200 K: F2-1 100%. That is 1.0 effective orderings, and the weights are the potential's.
volume: 22.31 Å³/atom
r²SCAN+rVV10 gap: 1.091 eV
r²SCAN+rVV10 direct gap: 1.132 eV
gap in the hybrid: 2.922 eV
mean inverse hole mass: 0.22 per electron mass
mean inverse electron mass: 0.69 per electron mass

Polymorph F2 at 300 K: F2-1 100%. That is 1.0 effective orderings, and the weights are the potential's.
volume: 22.31 Å³/atom, spread 0.00 (22.31)
r²SCAN+rVV10 gap: 1.091 eV, spread 0.000 (1.091)
r²SCAN+rVV10 direct gap: 1.132 eV, spread 0.000 (1.132)
gap in the hybrid: 2.922 eV, spread 0.000 (2.922)
mean inverse hole mass: 0.22 per electron mass, spread 0.00 (0.22)
mean inverse electron mass: 0.69 per electron mass, spread 0.00 (0.69)

Polymorph F2 at 450 K: F2-1 100%. That is 1.0 effective orderings, and DFT moved under 0.05% of the weight.
volume: 22.31 Å³/atom, spread 0.00 (22.31)
r²SCAN+rVV10 gap: 1.091 eV, spread 0.001 (1.091)
r²SCAN+rVV10 direct gap: 1.132 eV, spread 0.001 (1.132)
gap in the hybrid: 2.922 eV, spread 0.002 (2.922)
mean inverse hole mass: 0.22 per electron mass, spread 0.00 (0.22)
mean inverse electron mass: 0.69 per electron mass, spread 0.01 (0.69)

Polymorph F2 at 600 K: F2-1 99%. That is 1.0 effective orderings, and DFT moved 0.2% of the weight.
volume: 22.31 Å³/atom, spread 0.01 (22.31)
r²SCAN+rVV10 gap: 1.091 eV, spread 0.003 (1.091)
r²SCAN+rVV10 direct gap: 1.131 eV, spread 0.004 (1.132)
gap in the hybrid: 2.921 eV, spread 0.008 (2.921)
mean inverse hole mass: 0.22 per electron mass, spread 0.00 (0.22)
mean inverse electron mass: 0.69 per electron mass, spread 0.03 (0.69)

Polymorph F2 at 750 K: F2-1 98%, F2-22 2.4%. That is 1.1 effective orderings, and DFT moved 0.6% of the weight.
volume: 22.31 Å³/atom, spread 0.02 (22.31)
r²SCAN+rVV10 gap: 1.090 eV, spread 0.006 (1.091)
r²SCAN+rVV10 direct gap: 1.131 eV, spread 0.008 (1.131)
gap in the hybrid: 2.919 eV, spread 0.016 (2.920)
mean inverse hole mass: 0.22 per electron mass, spread 0.00 (0.22)
mean inverse electron mass: 0.68 per electron mass, spread 0.07 (0.69)

Polymorph F2 at 900 K: F2-1 93%, F2-22 6.6%. That is 1.1 effective orderings, and DFT moved 1.3% of the weight.
volume: 22.30 Å³/atom, spread 0.04 (22.30)
r²SCAN+rVV10 gap: 1.089 eV, spread 0.010 (1.089)
r²SCAN+rVV10 direct gap: 1.129 eV, spread 0.012 (1.129)
gap in the hybrid: 2.915 eV, spread 0.026 (2.916)
mean inverse hole mass: 0.22 per electron mass, spread 0.01 (0.22)
mean inverse electron mass: 0.67 per electron mass, spread 0.11 (0.67)

Polymorph F2 at 1050 K: F2-1 87%, F2-22 13%. That is 1.3 effective orderings, and DFT moved 2.1% of the weight.
volume: 22.29 Å³/atom, spread 0.05 (22.29)
r²SCAN+rVV10 gap: 1.086 eV, spread 0.014 (1.087)
r²SCAN+rVV10 direct gap: 1.125 eV, spread 0.017 (1.126)
gap in the hybrid: 2.908 eV, spread 0.036 (2.910)
mean inverse hole mass: 0.22 per electron mass, spread 0.01 (0.22)
mean inverse electron mass: 0.64 per electron mass, spread 0.15 (0.65)

Polymorph F2 at 1200 K: F2-1 78%, F2-22 22%. That is 1.5 effective orderings, and DFT moved 2.8% of the weight.
volume: 22.28 Å³/atom, spread 0.06 (22.28)
r²SCAN+rVV10 gap: 1.082 eV, spread 0.017 (1.083)
r²SCAN+rVV10 direct gap: 1.121 eV, spread 0.021 (1.122)
gap in the hybrid: 2.899 eV, spread 0.044 (2.902)
mean inverse hole mass: 0.21 per electron mass, spread 0.01 (0.21)
mean inverse electron mass: 0.60 per electron mass, spread 0.18 (0.61)

Polymorph F2 at 1500 K: F2-1 59%, F2-22 41%. That is 1.9 effective orderings, and DFT moved 3.3% of the weight.
volume: 22.25 Å³/atom, spread 0.07 (22.25)
r²SCAN+rVV10 gap: 1.074 eV, spread 0.021 (1.076)
r²SCAN+rVV10 direct gap: 1.111 eV, spread 0.025 (1.113)
gap in the hybrid: 2.879 eV, spread 0.052 (2.882)
mean inverse hole mass: 0.21 per electron mass, spread 0.02 (0.21)
mean inverse electron mass: 0.52 per electron mass, spread 0.21 (0.53)

Polymorph F2 at 1800 K: F2-22 56%, F2-1 44%. That is 2.0 effective orderings, and DFT moved 2.9% of the weight.
volume: 22.23 Å³/atom, spread 0.08 (22.23)
r²SCAN+rVV10 gap: 1.068 eV, spread 0.021 (1.069)
r²SCAN+rVV10 direct gap: 1.103 eV, spread 0.025 (1.105)
gap in the hybrid: 2.862 eV, spread 0.053 (2.865)
mean inverse hole mass: 0.20 per electron mass, spread 0.02 (0.20)
mean inverse electron mass: 0.45 per electron mass, spread 0.21 (0.46)

Polymorph S14, which is taken as one ordered structure:
volume: 22.28 Å³/atom
r²SCAN+rVV10 gap: 0.941 eV
r²SCAN+rVV10 direct gap: 0.941 eV
gap in the hybrid: 2.552 eV
mean inverse hole mass: 0.15 per electron mass
mean inverse electron mass: 0.61 per electron mass

Polymorph S75, which is taken as one ordered structure:
volume: 22.31 Å³/atom
r²SCAN+rVV10 gap: 0.807 eV
r²SCAN+rVV10 direct gap: 0.824 eV
gap in the hybrid: 2.658 eV
mean inverse hole mass: 0.17 per electron mass
mean inverse electron mass: 0.92 per electron mass

Polymorph F1 at 1500 K: F1-5 55%, F1-1 28%, F1-3 18%. That is 2.5 effective orderings, and DFT moved 13% of the weight.
volume: 22.35 Å³/atom, spread 0.26 (22.40)
r²SCAN+rVV10 gap: 1.028 eV, spread 0.176 (1.006)
r²SCAN+rVV10 direct gap: 1.067 eV, spread 0.168 (1.041)
gap in the hybrid: 2.817 eV, spread 0.272 (2.763)
mean inverse hole mass: 0.28 per electron mass, spread 0.11 (0.25)
mean inverse electron mass: 0.83 per electron mass, spread 0.25 (0.76)

Polymorph F1 at 1800 K: F1-5 64%, F1-1 19%, F1-3 17%. That is 2.1 effective orderings, and DFT moved 11% of the weight.
volume: 22.29 Å³/atom, spread 0.24 (22.34)
r²SCAN+rVV10 gap: 1.017 eV, spread 0.163 (0.997)
r²SCAN+rVV10 direct gap: 1.062 eV, spread 0.159 (1.038)
gap in the hybrid: 2.819 eV, spread 0.263 (2.772)
mean inverse hole mass: 0.30 per electron mass, spread 0.11 (0.27)
mean inverse electron mass: 0.86 per electron mass, spread 0.25 (0.80)

Polymorph S290, which is taken as one ordered structure:
volume: 22.45 Å³/atom
r²SCAN+rVV10 gap: 0.949 eV
r²SCAN+rVV10 direct gap: 0.986 eV
gap in the hybrid: 2.796 eV
mean inverse hole mass: 0.18 per electron mass
mean inverse electron mass: 0.63 per electron mass

Polymorph S187, which is taken as one ordered structure:
volume: 22.54 Å³/atom
r²SCAN+rVV10 gap: 1.280 eV
r²SCAN+rVV10 direct gap: 1.285 eV
gap in the hybrid: 3.015 eV
mean inverse hole mass: 0.34 per electron mass
mean inverse electron mass: 0.90 per electron mass

Polymorph S199, which is taken as one ordered structure:
volume: 21.84 Å³/atom
r²SCAN+rVV10 gap: 1.202 eV
r²SCAN+rVV10 direct gap: 1.241 eV
gap in the hybrid: 3.150 eV
mean inverse hole mass: 0.34 per electron mass
mean inverse electron mass: 0.80 per electron mass

Polymorph S954, which is taken as one ordered structure:
volume: 22.09 Å³/atom
r²SCAN+rVV10 gap: 1.156 eV
r²SCAN+rVV10 direct gap: 1.165 eV
gap in the hybrid: 2.979 eV
mean inverse hole mass: 0.23 per electron mass
mean inverse electron mass: 0.45 per electron mass

Polymorph S165, which is taken as one ordered structure:
volume: 22.08 Å³/atom
r²SCAN+rVV10 gap: 1.028 eV
r²SCAN+rVV10 direct gap: 1.033 eV
gap in the hybrid: 3.004 eV
mean inverse hole mass: 0.16 per electron mass
mean inverse electron mass: 0.35 per electron mass

The average r²SCAN+rVV10 gap of polymorph F2 at 900 K, as each ordering's share times its value:
F2-1: 0.9344 × 1.091 = 1.0197
F2-22: 0.0655 × 1.050 = 0.0688
The sum is 1.0885 over shares of 1.0000, which gives 1.089 eV.

The mean density of states of polymorph F2 at 300 K, per eV and atom, every 0.2 eV from -8 eV, with each ordering's valence top or Fermi level at 0:
0.00 0.00 0.00 0.00 0.00 0.00 0.02 0.31 0.59 0.52 0.58 0.66 0.55 0.60 0.76 1.03 1.22 1.48 1.44 1.13 1.07 1.19 1.10 1.02 0.62 0.13 0.30 0.31 0.03 0.03 0.33 0.90 0.88 1.36 1.96 2.18 1.92 1.30 1.13 0.96 0.39 0.01 0.00 0.00 0.00 0.03 0.29 0.44 0.47 0.11 0.00 0.00 0.00 0.00 0.02 0.07 0.04 0.12 0.12 0.15 0.18 0.18 0.29 0.47 0.41 0.43 0.44 0.54 0.60 0.58 0.52

The mean density of states of polymorph F2 at 900 K, per eV and atom, every 0.2 eV from -8 eV, with each ordering's valence top or Fermi level at 0:
0.00 0.00 0.00 0.00 0.00 0.00 0.02 0.29 0.58 0.54 0.59 0.66 0.56 0.60 0.75 1.02 1.22 1.46 1.43 1.14 1.09 1.19 1.10 1.03 0.63 0.14 0.29 0.30 0.05 0.04 0.32 0.91 0.91 1.35 1.93 2.16 1.92 1.31 1.14 0.96 0.39 0.02 0.00 0.00 0.00 0.03 0.28 0.43 0.46 0.12 0.01 0.00 0.00 0.01 0.03 0.08 0.05 0.12 0.12 0.15 0.17 0.18 0.29 0.46 0.40 0.44 0.44 0.53 0.60 0.57 0.52

